# The melt: density, structure, diffusion and viscosity: USb3Ir2, polymorph F1

USb3Ir2 is treated as an alloy, with no charges.

Classical molecular dynamics of the melt in the open learned potential PET-OMat (pet-omat-s v1.0.0), which learned PBE and PBE+U, with diffusion from mean squared displacements and viscosity from the Green–Kubo relation. A melt has no memory of a polymorph, so this holds for the composition. The box holds 192 atoms for 41 ps, so the melt cannot part into two liquids or lose a gas as a real one might, and diffusion in so small a box is somewhat too slow. The nuclei are classical, and the potential has no explicit electrons. PET-OMat has no spin–orbit coupling, and no bar covers that. The atomic mass is taken as 238 for U, and the heat and damage of radioactive decay are left out.

A box of 192 atoms was melted at 1990 K and drawn out into a cube. Copies were run at 1.05, 1.2 and 1.35 times 1440 K, from which a slab of polymorph F1 showed signs of melting beside its melt in the runs on the crystal. The melting point may lie well below that. Each settled for 6 ps and was measured for 10 ps at zero pressure, and then ran for 25 ps at its mean volume with a weak thermostat. The time step was 3 fs.

A run is left out if it swelled to over 2.5 times the volume of the crystal at rest, as when something boils off, or if its volume drifted steadily by over 6% from the first three tenths of the measured stretch to the last three. So is any run hotter than one that swelled.

| T (K) | Volume over the crystal's | Drift (%) | Kept |
| --- | --- | --- | --- |
| 1510 | 1.19 ± 0.01 | -0.3 | yes |
| 1730 | 1.20 ± 0.01 | 1.0 | yes |
| 1940 | 1.25 ± 0.01 | 0.4 | yes |

## Density and heat capacity

The enthalpy is measured from the crystal at rest, whose volume is 22.09 Å³ per atom. Errors are from five blocks, and are doubled, since a melt's blocks are correlated. The density is 1.66054 × 164.624/V, where 164.624 is the mean atomic mass.

| T set (K) | T found (K) | Enthalpy (meV/atom) | V (Å³/atom) | Density (g/cm³) |
| --- | --- | --- | --- | --- |
| 1510 | 1506 | 673.7 ± 9.1 | 26.30 ± 0.24 | 10.393 ± 0.094 |
| 1730 | 1718 | 738.8 ± 7.7 | 26.56 ± 0.16 | 10.293 ± 0.061 |
| 1940 | 1916 | 807.8 ± 11.5 | 27.58 ± 0.13 | 9.913 ± 0.048 |

A melt that is still settling, or boiling, shows a drift. These are successive tenths of each measured stretch, as the enthalpy and V.

| Tenth | 1510 K | 1730 K | 1940 K |
| --- | --- | --- | --- |
| 1 | 664.2, 25.87 | 748.1, 26.64 | 798.9, 27.48 |
| 2 | 653.9, 26.39 | 751.4, 26.41 | 807.8, 27.54 |
| 3 | 673.3, 26.41 | 731.5, 26.10 | 794.6, 27.64 |
| 4 | 675.3, 26.63 | 739.7, 26.42 | 791.6, 27.32 |
| 5 | 673.7, 26.79 | 720.8, 26.59 | 803.5, 27.56 |
| 6 | 676.8, 26.61 | 754.0, 26.64 | 795.5, 27.87 |
| 7 | 684.9, 25.87 | 729.7, 26.88 | 805.4, 27.32 |
| 8 | 691.5, 26.15 | 725.7, 26.51 | 827.6, 27.56 |
| 9 | 671.0, 26.26 | 741.4, 26.66 | 827.7, 27.67 |
| 10 | 673.6, 26.05 | 742.8, 26.75 | 818.2, 27.76 |

A straight line's slope is Σ (T − T̄) y / Σ (T − T̄)², with the temperatures found, and its error is from the points' errors or their scatter, whichever is larger. With y = ln V the expansion is 9.62/84083 = 114 ± 42 × 10⁻⁶/K, and with y the enthalpy the heat capacity is 27483/84083 = 0.3269 meV/K per atom, or 3.79 ± 0.41 k.

## Structure

g(r) is the density of one element's atoms at a distance r from another's, over their mean density. It was gathered in steps of 0.05 Å, and is printed in steps of 0.1 Å from the first that isn't empty.

At 1510 K:

| r (Å) | Sb–Sb | Sb–Ir | Sb–U | Ir–Ir | Ir–U | U–U |
| --- | --- | --- | --- | --- | --- | --- |
| 2.15 | 0 | 0 | 0 | 0 | 0.01 | 0 |
| 2.25 | 0 | 0 | 0 | 0 | 0.14 | 0.02 |
| 2.35 | 0 | 0.13 | 0 | 0.06 | 1.16 | 0.11 |
| 2.45 | 0 | 0.70 | 0 | 0.25 | 2.73 | 0.14 |
| 2.55 | 0.03 | 2.04 | 0 | 1.09 | 4.39 | 0.28 |
| 2.65 | 0.17 | 3.18 | 0.01 | 1.98 | 4.85 | 0.31 |
| 2.75 | 0.39 | 3.22 | 0.09 | 2.37 | 4.78 | 0.57 |
| 2.85 | 0.91 | 2.77 | 0.42 | 2.32 | 4.06 | 0.32 |
| 2.95 | 1.25 | 1.95 | 1.01 | 1.80 | 3.36 | 0.47 |
| 3.05 | 1.51 | 1.47 | 1.81 | 1.49 | 2.85 | 0.67 |
| 3.15 | 1.65 | 1.04 | 2.15 | 1.09 | 2.10 | 0.65 |
| 3.25 | 1.67 | 0.84 | 2.35 | 0.80 | 1.63 | 0.80 |
| 3.35 | 1.71 | 0.68 | 2.36 | 0.78 | 1.28 | 1.39 |
| 3.45 | 1.59 | 0.60 | 2.06 | 0.62 | 0.98 | 1.62 |
| 3.55 | 1.49 | 0.50 | 1.81 | 0.69 | 0.88 | 1.44 |
| 3.65 | 1.49 | 0.52 | 1.54 | 0.62 | 0.64 | 1.84 |
| 3.75 | 1.41 | 0.51 | 1.29 | 0.77 | 0.58 | 1.58 |
| 3.85 | 1.31 | 0.56 | 1.12 | 0.89 | 0.61 | 1.47 |
| 3.95 | 1.18 | 0.59 | 0.96 | 0.94 | 0.55 | 1.63 |
| 4.05 | 1.12 | 0.60 | 0.89 | 1.15 | 0.47 | 1.41 |
| 4.15 | 1.04 | 0.68 | 0.81 | 1.17 | 0.50 | 1.13 |
| 4.25 | 1.04 | 0.70 | 0.78 | 1.25 | 0.51 | 1.09 |
| 4.35 | 0.96 | 0.77 | 0.67 | 1.29 | 0.57 | 0.97 |
| 4.45 | 0.93 | 0.80 | 0.70 | 1.28 | 0.58 | 0.88 |
| 4.55 | 0.86 | 0.86 | 0.72 | 1.28 | 0.66 | 0.82 |
| 4.65 | 0.88 | 0.89 | 0.71 | 1.32 | 0.72 | 0.79 |
| 4.75 | 0.86 | 0.93 | 0.75 | 1.27 | 0.84 | 0.87 |
| 4.85 | 0.84 | 1.01 | 0.76 | 1.29 | 0.83 | 0.88 |
| 4.95 | 0.93 | 1.02 | 0.79 | 1.27 | 0.93 | 0.96 |
| 5.05 | 0.91 | 1.04 | 0.79 | 1.20 | 1.03 | 0.98 |
| 5.15 | 0.90 | 1.10 | 0.87 | 1.20 | 1.05 | 1.12 |
| 5.25 | 0.90 | 1.06 | 0.91 | 1.18 | 1.09 | 1.22 |
| 5.35 | 0.94 | 1.10 | 1.01 | 1.17 | 1.17 | 1.23 |
| 5.45 | 0.94 | 1.13 | 1.01 | 1.04 | 1.20 | 1.20 |
| 5.55 | 0.91 | 1.11 | 1.02 | 0.99 | 1.18 | 1.12 |
| 5.65 | 0.93 | 1.11 | 1.04 | 0.96 | 1.15 | 1.13 |
| 5.75 | 0.96 | 1.12 | 1.04 | 0.94 | 1.23 | 1.12 |
| 5.85 | 0.95 | 1.11 | 1.01 | 0.85 | 1.13 | 1.11 |
| 5.95 | 1.01 | 1.11 | 0.98 | 0.88 | 1.17 | 0.97 |

At 1730 K:

| r (Å) | Sb–Sb | Sb–Ir | Sb–U | Ir–Ir | Ir–U | U–U |
| --- | --- | --- | --- | --- | --- | --- |
| 2.15 | 0 | 0 | 0 | 0.01 | 0.01 | 0 |
| 2.25 | 0 | 0.01 | 0 | 0.01 | 0.25 | 0 |
| 2.35 | 0 | 0.16 | 0 | 0.07 | 1.35 | 0.09 |
| 2.45 | 0 | 0.87 | 0 | 0.47 | 3.00 | 0.23 |
| 2.55 | 0.04 | 2.02 | 0 | 1.24 | 4.48 | 0.23 |
| 2.65 | 0.22 | 2.68 | 0.02 | 2.29 | 4.76 | 0.32 |
| 2.75 | 0.62 | 2.93 | 0.14 | 2.47 | 4.73 | 0.29 |
| 2.85 | 1.04 | 2.45 | 0.52 | 2.50 | 4.18 | 0.50 |
| 2.95 | 1.34 | 1.87 | 1.04 | 1.87 | 3.44 | 0.44 |
| 3.05 | 1.61 | 1.32 | 1.68 | 1.52 | 2.76 | 0.54 |
| 3.15 | 1.75 | 1.06 | 2.11 | 1.11 | 2.29 | 0.70 |
| 3.25 | 1.73 | 0.80 | 2.14 | 0.83 | 1.72 | 0.86 |
| 3.35 | 1.66 | 0.63 | 2.07 | 0.78 | 1.35 | 1.07 |
| 3.45 | 1.56 | 0.57 | 1.97 | 0.68 | 1.25 | 1.56 |
| 3.55 | 1.52 | 0.57 | 1.65 | 0.72 | 1.02 | 1.50 |
| 3.65 | 1.40 | 0.57 | 1.45 | 0.69 | 0.84 | 1.60 |
| 3.75 | 1.34 | 0.53 | 1.24 | 0.83 | 0.74 | 1.55 |
| 3.85 | 1.26 | 0.59 | 1.05 | 0.94 | 0.63 | 1.81 |
| 3.95 | 1.15 | 0.55 | 0.94 | 1.09 | 0.58 | 1.54 |
| 4.05 | 1.11 | 0.61 | 0.90 | 1.06 | 0.54 | 1.40 |
| 4.15 | 1.05 | 0.66 | 0.74 | 1.13 | 0.55 | 1.34 |
| 4.25 | 1.01 | 0.74 | 0.75 | 1.30 | 0.56 | 1.08 |
| 4.35 | 0.97 | 0.76 | 0.74 | 1.25 | 0.60 | 1.11 |
| 4.45 | 0.97 | 0.83 | 0.76 | 1.31 | 0.63 | 1.11 |
| 4.55 | 0.95 | 0.87 | 0.68 | 1.26 | 0.67 | 1.04 |
| 4.65 | 0.87 | 0.87 | 0.70 | 1.37 | 0.75 | 0.89 |
| 4.75 | 0.88 | 0.91 | 0.77 | 1.35 | 0.81 | 0.95 |
| 4.85 | 0.90 | 0.96 | 0.77 | 1.36 | 0.93 | 1.07 |
| 4.95 | 0.89 | 0.98 | 0.80 | 1.33 | 0.98 | 1.09 |
| 5.05 | 0.90 | 1.04 | 0.82 | 1.39 | 1.00 | 1.07 |
| 5.15 | 0.95 | 1.03 | 0.92 | 1.28 | 1.10 | 1.19 |
| 5.25 | 0.93 | 1.10 | 0.91 | 1.22 | 1.12 | 1.34 |
| 5.35 | 0.94 | 1.10 | 0.94 | 1.22 | 1.18 | 1.20 |
| 5.45 | 0.98 | 1.09 | 0.95 | 1.02 | 1.22 | 1.26 |
| 5.55 | 0.93 | 1.10 | 0.97 | 1.02 | 1.12 | 1.17 |
| 5.65 | 0.95 | 1.13 | 1.02 | 1.04 | 1.17 | 1.18 |
| 5.75 | 0.94 | 1.11 | 1.05 | 0.96 | 1.10 | 1.12 |
| 5.85 | 0.97 | 1.08 | 0.98 | 0.88 | 1.11 | 1.22 |
| 5.95 | 0.99 | 1.09 | 1.00 | 0.85 | 1.11 | 1.15 |

At 1940 K:

| r (Å) | Sb–Sb | Sb–Ir | Sb–U | Ir–Ir | Ir–U | U–U |
| --- | --- | --- | --- | --- | --- | --- |
| 2.15 | 0 | 0 | 0 | 0 | 0.03 | 0 |
| 2.25 | 0 | 0.02 | 0 | 0.01 | 0.43 | 0.02 |
| 2.35 | 0 | 0.22 | 0 | 0.10 | 1.82 | 0.07 |
| 2.45 | 0 | 0.96 | 0 | 0.52 | 3.40 | 0.13 |
| 2.55 | 0.06 | 2.10 | 0 | 1.21 | 4.40 | 0.37 |
| 2.65 | 0.22 | 2.97 | 0.03 | 1.81 | 4.79 | 0.25 |
| 2.75 | 0.54 | 2.97 | 0.18 | 2.26 | 4.45 | 0.54 |
| 2.85 | 1.01 | 2.48 | 0.52 | 2.07 | 3.54 | 0.51 |
| 2.95 | 1.32 | 1.88 | 1.07 | 1.77 | 3.10 | 0.67 |
| 3.05 | 1.52 | 1.41 | 1.70 | 1.46 | 2.51 | 0.76 |
| 3.15 | 1.58 | 1.10 | 2.09 | 1.01 | 1.92 | 0.75 |
| 3.25 | 1.53 | 0.91 | 2.16 | 0.90 | 1.70 | 0.95 |
| 3.35 | 1.55 | 0.76 | 2.06 | 0.70 | 1.31 | 1.10 |
| 3.45 | 1.48 | 0.67 | 1.95 | 0.72 | 1.09 | 1.49 |
| 3.55 | 1.45 | 0.59 | 1.65 | 0.84 | 0.91 | 1.44 |
| 3.65 | 1.34 | 0.63 | 1.51 | 0.71 | 0.70 | 1.51 |
| 3.75 | 1.29 | 0.62 | 1.31 | 0.81 | 0.71 | 1.39 |
| 3.85 | 1.25 | 0.60 | 1.22 | 0.82 | 0.61 | 1.48 |
| 3.95 | 1.19 | 0.64 | 1.04 | 1.02 | 0.56 | 1.41 |
| 4.05 | 1.05 | 0.64 | 1.01 | 1.09 | 0.57 | 1.27 |
| 4.15 | 1.06 | 0.73 | 0.89 | 1.08 | 0.56 | 1.22 |
| 4.25 | 1.01 | 0.76 | 0.84 | 1.20 | 0.53 | 1.12 |
| 4.35 | 0.92 | 0.79 | 0.83 | 1.17 | 0.55 | 1.02 |
| 4.45 | 0.95 | 0.81 | 0.84 | 1.16 | 0.69 | 0.90 |
| 4.55 | 0.95 | 0.89 | 0.76 | 1.26 | 0.64 | 0.89 |
| 4.65 | 0.87 | 0.89 | 0.80 | 1.20 | 0.74 | 0.99 |
| 4.75 | 0.89 | 0.94 | 0.79 | 1.27 | 0.83 | 1.06 |
| 4.85 | 0.91 | 0.99 | 0.78 | 1.25 | 0.87 | 1.07 |
| 4.95 | 0.87 | 1.01 | 0.86 | 1.25 | 0.87 | 1.07 |
| 5.05 | 0.95 | 1.08 | 0.83 | 1.14 | 0.96 | 1.11 |
| 5.15 | 0.92 | 1.08 | 0.86 | 1.18 | 0.98 | 1.10 |
| 5.25 | 0.97 | 1.05 | 0.88 | 1.10 | 1.09 | 1.28 |
| 5.35 | 0.95 | 1.09 | 0.93 | 1.09 | 1.11 | 1.19 |
| 5.45 | 0.92 | 1.14 | 1.00 | 1.05 | 1.17 | 1.18 |
| 5.55 | 0.96 | 1.12 | 0.96 | 1.03 | 1.13 | 1.13 |
| 5.65 | 0.96 | 1.11 | 0.97 | 1.01 | 1.18 | 1.06 |
| 5.75 | 0.93 | 1.11 | 1.03 | 0.91 | 1.14 | 1.17 |
| 5.85 | 0.94 | 1.09 | 1.00 | 0.86 | 1.11 | 1.08 |
| 5.95 | 0.98 | 1.07 | 1.01 | 0.84 | 1.14 | 0.96 |

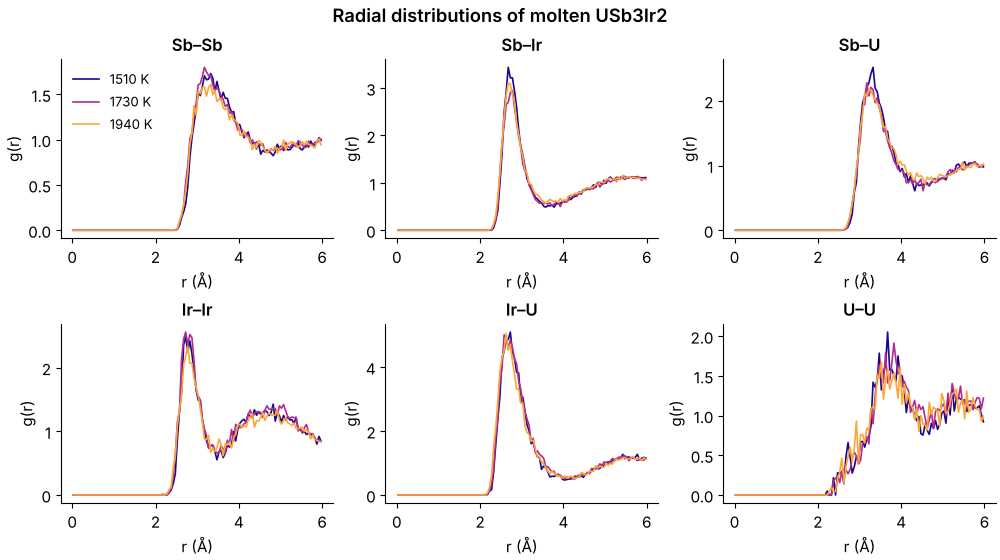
The radial distribution of each pair of elements in molten USb3Ir2, at 1510, 1730 and 1940 K.

The number of neighbours is the integral of 4πr²ρ g(r) out to the minimum after the first peak, on the finer steps. A peak under 0.8 doesn't count, and a pair is left out unless g(r), smoothed, then falls to under 1 and under 0.6 of the peak within the range gathered.

| T (K) | Pair | Peak (Å) | Height | Minimum (Å) | Of the second round the first | Of the first round the second |
| --- | --- | --- | --- | --- | --- | --- |
| 1510 | Sb–Sb | 3.33 | 1.7 | 4.80 | 8.43 | 8.43 |
| 1730 | Sb–Sb | 3.18 | 1.8 | 4.75 | 8.23 | 8.23 |
| 1940 | Sb–Sb | 3.33 | 1.6 | 4.70 | 7.44 | 7.44 |
| 1510 | Sb–Ir | 2.68 | 3.4 | 3.65 | 2.57 | 3.86 |
| 1730 | Sb–Ir | 2.78 | 3.0 | 3.75 | 2.52 | 3.78 |
| 1940 | Sb–Ir | 2.68 | 3.1 | 3.60 | 2.40 | 3.60 |
| 1510 | Sb–U | 3.33 | 2.5 | 4.40 | 2.19 | 6.58 |
| 1730 | Sb–U | 3.18 | 2.3 | 4.55 | 2.24 | 6.73 |
| 1940 | Sb–U | 3.23 | 2.2 | 4.80 | 2.62 | 7.85 |
| 1510 | Ir–Ir | 2.73 | 2.5 | 3.55 | 2.05 | 2.05 |
| 1730 | Ir–Ir | 2.73 | 2.6 | 3.50 | 2.11 | 2.11 |
| 1940 | Ir–Ir | 2.78 | 2.3 | 3.45 | 1.80 | 1.80 |
| 1510 | Ir–U | 2.73 | 5.1 | 4.10 | 2.62 | 5.23 |
| 1730 | Ir–U | 2.58 | 5.0 | 4.15 | 2.78 | 5.55 |
| 1940 | Ir–U | 2.62 | 5.1 | 4.30 | 2.66 | 5.31 |
| 1510 | U–U | 3.68 | 2.1 | 4.60 | 2.39 | 2.39 |
| 1730 | U–U | 3.83 | 1.9 | 4.70 | 2.60 | 2.60 |

## Diffusion

The mean squared displacement of Sb, in Å²:

| Time (ps) | 1510 K | 1730 K | 1940 K |
| --- | --- | --- | --- |
| 0.1 | 0.23 | 0.27 | 0.30 |
| 0.2 | 0.57 | 0.68 | 0.76 |
| 0.3 | 0.85 | 1.04 | 1.20 |
| 0.5 | 1.39 | 1.73 | 2.06 |
| 0.8 | 2.11 | 2.68 | 3.31 |
| 1.1 | 2.81 | 3.59 | 4.50 |
| 1.7 | 4.11 | 5.34 | 6.76 |
| 2.5 | 5.78 | 7.66 | 9.62 |
| 3.8 | 8.38 | 11.51 | 14.31 |
| 5.0 | 10.95 | 15.28 | 19.12 |
| 6.2 | 13.64 | 18.53 | 23.47 |
| 7.5 | 16.44 | 22.06 | 28.03 |
| 8.8 | 19.62 | 25.53 | 32.47 |
| 10.0 | 22.46 | 28.78 | 36.49 |

The mean squared displacement of Ir, in Å²:

| Time (ps) | 1510 K | 1730 K | 1940 K |
| --- | --- | --- | --- |
| 0.1 | 0.15 | 0.17 | 0.20 |
| 0.2 | 0.40 | 0.45 | 0.53 |
| 0.3 | 0.63 | 0.73 | 0.88 |
| 0.5 | 1.06 | 1.25 | 1.58 |
| 0.8 | 1.64 | 1.96 | 2.58 |
| 1.1 | 2.19 | 2.67 | 3.53 |
| 1.7 | 3.23 | 4.05 | 5.39 |
| 2.5 | 4.58 | 5.87 | 7.88 |
| 3.8 | 6.65 | 8.92 | 11.92 |
| 5.0 | 8.64 | 12.07 | 15.95 |
| 6.2 | 10.26 | 15.00 | 19.67 |
| 7.5 | 12.06 | 18.14 | 23.86 |
| 8.8 | 14.03 | 21.15 | 27.74 |
| 10.0 | 15.61 | 23.87 | 31.18 |

The mean squared displacement of U, in Å²:

| Time (ps) | 1510 K | 1730 K | 1940 K |
| --- | --- | --- | --- |
| 0.1 | 0.12 | 0.15 | 0.16 |
| 0.2 | 0.33 | 0.39 | 0.44 |
| 0.3 | 0.53 | 0.62 | 0.73 |
| 0.5 | 0.87 | 1.05 | 1.28 |
| 0.8 | 1.31 | 1.65 | 2.05 |
| 1.1 | 1.71 | 2.23 | 2.78 |
| 1.7 | 2.48 | 3.36 | 4.17 |
| 2.5 | 3.42 | 4.86 | 6.04 |
| 3.8 | 4.82 | 7.15 | 9.06 |
| 5.0 | 6.23 | 9.32 | 12.06 |
| 6.2 | 7.73 | 11.50 | 14.75 |
| 7.5 | 9.39 | 13.85 | 17.53 |
| 8.8 | 10.84 | 16.02 | 20.30 |
| 10.0 | 12.09 | 18.18 | 22.73 |

D is a sixth of the slope between a tenth and four tenths of the run, with an error from resampling the atoms. The table has it in 10⁻⁵ cm²/s, which is a tenth of an Å²/ps.

| Element | 1510 K | 1730 K | 1940 K |
| --- | --- | --- | --- |
| Sb | 3.70 ± 0.41 | 4.66 ± 0.35 | 5.97 ± 0.34 |
| Ir | 2.43 ± 0.19 | 4.01 ± 0.28 | 5.19 ± 0.37 |
| U | 1.95 ± 0.22 | 2.95 ± 0.41 | 3.70 ± 0.32 |

## Viscosity

The viscosity is V/kT times the integral of a shear stress's correlation with itself. Five independent shear stresses were followed, each in two halves of the run, and the error is the standard error of those ten. The table has the integral in mPa s against its upper limit.

| Limit (ps) | 1510 K | 1730 K | 1940 K |
| --- | --- | --- | --- |
| 0.2 | 2.04 ± 0.12 | 1.63 ± 0.11 | 1.51 ± 0.15 |
| 0.4 | 2.48 ± 0.16 | 1.94 ± 0.22 | 1.82 ± 0.25 |
| 0.6 | 2.79 ± 0.25 | 2.08 ± 0.33 | 1.92 ± 0.32 |
| 0.8 | 3.01 ± 0.26 | 2.07 ± 0.38 | 1.85 ± 0.36 |
| 1.0 | 3.16 ± 0.34 | 1.92 ± 0.39 | 1.96 ± 0.34 |
| 1.2 | 3.27 ± 0.41 | 1.76 ± 0.43 | 2.14 ± 0.34 |
| 1.4 | 3.49 ± 0.47 | 1.62 ± 0.44 | 2.45 ± 0.39 |
| 1.6 | 3.52 ± 0.55 | 1.74 ± 0.42 | 2.68 ± 0.43 |
| 1.8 | 3.73 ± 0.60 | 1.88 ± 0.41 | 2.68 ± 0.47 |
| 2.0 | 3.75 ± 0.64 | 1.82 ± 0.40 | 2.78 ± 0.46 |
| 2.2 | 3.63 ± 0.68 | 1.80 ± 0.36 | 2.83 ± 0.46 |
| 2.4 | 3.42 ± 0.77 | 1.77 ± 0.34 | 3.05 ± 0.50 |
| 2.6 | 3.22 ± 0.91 | 1.62 ± 0.34 | 3.18 ± 0.57 |
| 2.8 | 3.19 ± 0.95 | 1.44 ± 0.41 | 3.27 ± 0.64 |
| 3.0 | 3.11 ± 0.93 | 1.50 ± 0.47 | 3.13 ± 0.68 |
| 3.2 | 3.04 ± 0.98 | 1.60 ± 0.51 | 3.10 ± 0.73 |
| 3.4 | 3.00 ± 1.08 | 1.77 ± 0.53 | 3.09 ± 0.76 |
| 3.6 | 3.04 ± 1.16 | 2.04 ± 0.57 | 3.07 ± 0.75 |
| 3.8 | 2.88 ± 1.28 | 2.14 ± 0.62 | 3.25 ± 0.82 |
| 4.0 | 2.73 ± 1.36 | 2.12 ± 0.61 | 3.09 ± 0.92 |

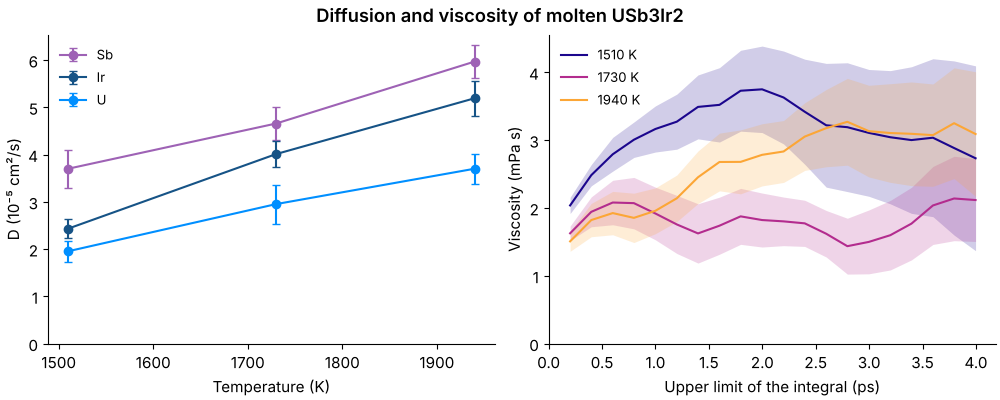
Each element's diffusion coefficient in molten USb3Ir2 against temperature (left), and the Green–Kubo integral of its shear stress with its standard error (right). Its noise grows with the limit, so a viscosity is read from the first stretch that rises by under 15%, if there is one, and leaves out any later drift.

Noise grows with the limit, so the value taken is the mean over the first stretch, from 0.6, 1, 1.4 or 2 ps to twice that, in which the integral rises by under 15%. Half that stretch's change is added to its error in quadrature. Failing such a stretch the last is used, and gives only a lower limit if the rise is larger than the error. At 1510 K it is 3.49 ± 0.71 mPa s, from 1.4 to 2.8 ps. At 1730 K it is 1.96 ± 0.41 mPa s, from 0.6 to 1.2 ps. At 1940 K it is 1.97 ± 0.36 mPa s, from 0.6 to 1.2 ps.
